# Thermoelectric transport: TiBe2Se3O10, polymorph S2

The bands are VASP's, in r²SCAN, with a Hubbard U where the polymorph has one.

The nominal charges in TiBe2Se3O10 are Ti +4, Be +2, Se +4 and O -2.

## Thermoelectric transport in TiBe2Se3O10 (S2)

The values are those of state S2, which stands for the polymorph. The bands, and any rates of scattering, are those of the calculation of the carriers.

### From the bands alone

The Seebeck coefficient S is the mean entropy that a carrier takes with it, over its charge. It depends on how the time between collisions changes with energy, and not on its size, so with few carriers, all of one kind, the bands nearly settle it. Rigid bands are filled to each doping. Two simple models show how much it hangs on the scattering: one time for all carriers, and a rate in proportion to the density of states, as sound waves give. σ/τ is the conductivity for each second of that one time. A mean S is tr(σS)/tr σ, in which each direction counts by its conductivity, so off-diagonal terms can put it outside the three entries shown. The second model's rate can turn the sign of S, which is that model's doing and no prediction. Where heat excites about as many carriers as the doping gives, electrons and holes cancel in S, which then hangs on the gap and on the ratio of their times.

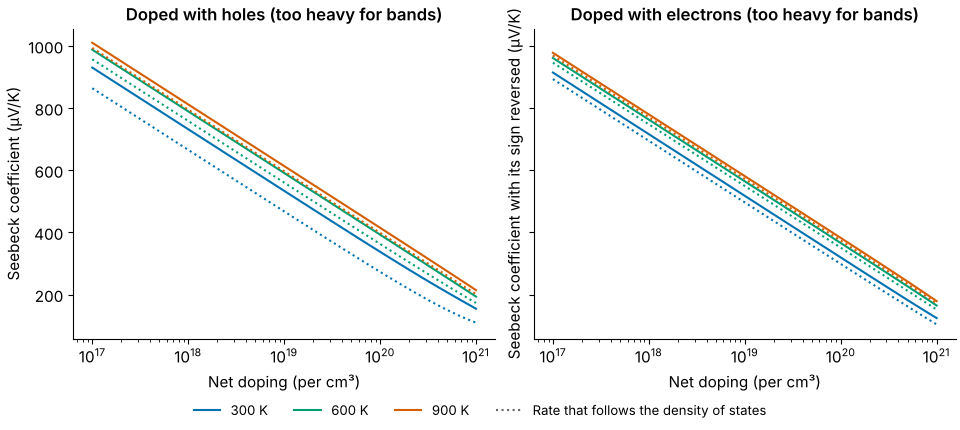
The Seebeck coefficient of TiBe2Se3O10 (S2) from its bands alone, for grains side by side. Solid lines give every carrier the same time between collisions, and dotted ones a rate of scattering in proportion to the density of states. Where the carriers are too heavy for bands, the values are only formal.

With holes, which are too heavy for band transport, so that these are formal values, BoltzTraP2's sums give the following, with S in μV/K:

| T (K) | Net doping per cm³ | Fermi level into the band (eV) | S xx | S yy | S zz | Mean S | Mean S in the second model | σ/τ (S/(m s)) |
| --- | --- | --- | --- | --- | --- | --- | --- | --- |
| 300 | 10¹⁷ | −0.215 | +927 | +924 | +933 | +930 | +864 | 6.58×10¹⁴ |
| 300 | 3×10¹⁷ | −0.187 | +832 | +829 | +838 | +836 | +769 | 1.97×10¹⁵ |
| 300 | 10¹⁸ | −0.155 | +729 | +725 | +734 | +732 | +666 | 6.58×10¹⁵ |
| 300 | 3×10¹⁸ | −0.127 | +634 | +631 | +640 | +637 | +571 | 1.97×10¹⁶ |
| 300 | 10¹⁹ | −0.096 | +530 | +527 | +536 | +534 | +468 | 6.57×10¹⁶ |
| 300 | 3×10¹⁹ | −0.067 | +436 | +433 | +442 | +440 | +374 | 1.97×10¹⁷ |
| 300 | 10²⁰ | −0.034 | +333 | +331 | +339 | +338 | +273 | 6.52×10¹⁷ |
| 300 | 3×10²⁰ | −0.002 | +241 | +242 | +248 | +247 | +187 | 1.93×10¹⁸ |
| 300 | 10²¹ | +0.041 | +142 | +151 | +153 | +154 | +109 | 6.08×10¹⁸ |
| 600 | 10¹⁷ | −0.489 | +980 | +990 | +995 | +988 | +957 | 5.07×10¹⁴ |
| 600 | 3×10¹⁷ | −0.432 | +886 | +895 | +900 | +893 | +862 | 1.52×10¹⁵ |
| 600 | 10¹⁸ | −0.370 | +782 | +791 | +796 | +790 | +759 | 5.07×10¹⁵ |
| 600 | 3×10¹⁸ | −0.313 | +687 | +697 | +702 | +695 | +664 | 1.52×10¹⁶ |
| 600 | 10¹⁹ | −0.251 | +583 | +593 | +598 | +591 | +560 | 5.06×10¹⁶ |
| 600 | 3×10¹⁹ | −0.194 | +489 | +498 | +503 | +496 | +466 | 1.52×10¹⁷ |
| 600 | 10²⁰ | −0.131 | +385 | +395 | +400 | +393 | +363 | 5.03×10¹⁷ |
| 600 | 3×10²⁰ | −0.071 | +290 | +300 | +305 | +298 | +270 | 1.49×10¹⁸ |
| 600 | 10²¹ | 0.000 | +186 | +197 | +202 | +193 | +173 | 4.70×10¹⁸ |
| 900 | 10¹⁷ | −0.780 | +1009 | +1019 | +1023 | +1010 | +994 | 3.92×10¹⁴ |
| 900 | 3×10¹⁷ | −0.694 | +915 | +924 | +928 | +916 | +899 | 1.18×10¹⁵ |
| 900 | 10¹⁸ | −0.601 | +811 | +820 | +824 | +812 | +795 | 3.92×10¹⁵ |
| 900 | 3×10¹⁸ | −0.516 | +716 | +725 | +730 | +717 | +700 | 1.18×10¹⁶ |
| 900 | 10¹⁹ | −0.422 | +613 | +622 | +626 | +613 | +597 | 3.92×10¹⁶ |
| 900 | 3×10¹⁹ | −0.337 | +518 | +527 | +531 | +519 | +502 | 1.17×10¹⁷ |
| 900 | 10²⁰ | −0.243 | +414 | +423 | +427 | +415 | +399 | 3.90×10¹⁷ |
| 900 | 3×10²⁰ | −0.155 | +319 | +328 | +333 | +320 | +304 | 1.15×10¹⁸ |
| 900 | 10²¹ | −0.054 | +215 | +224 | +228 | +214 | +201 | 3.65×10¹⁸ |

With four different tenths of the k-points left out of the fit, the mean S at 300 K and 10¹⁹ holes per cm³ is +533.8, +534.2, +534.1 and +533.8.

With electrons, which are too heavy for band transport, so that these are formal values, BoltzTraP2's sums give the following, with S in μV/K:

| T (K) | Net doping per cm³ | Fermi level into the band (eV) | S xx | S yy | S zz | Mean S | Mean S in the second model | σ/τ (S/(m s)) |
| --- | --- | --- | --- | --- | --- | --- | --- | --- |
| 300 | 10¹⁷ | −0.224 | −890 | −928 | −896 | −915 | −893 | 7.73×10¹⁴ |
| 300 | 3×10¹⁷ | −0.196 | −795 | −833 | −802 | −820 | −799 | 2.32×10¹⁵ |
| 300 | 10¹⁸ | −0.164 | −691 | −729 | −698 | −716 | −695 | 7.73×10¹⁵ |
| 300 | 3×10¹⁸ | −0.136 | −597 | −635 | −603 | −621 | −600 | 2.32×10¹⁶ |
| 300 | 10¹⁹ | −0.105 | −493 | −531 | −499 | −518 | −497 | 7.72×10¹⁶ |
| 300 | 3×10¹⁹ | −0.076 | −399 | −436 | −405 | −423 | −402 | 2.31×10¹⁷ |
| 300 | 10²⁰ | −0.043 | −297 | −332 | −301 | −319 | −299 | 7.65×10¹⁷ |
| 300 | 3×10²⁰ | −0.011 | −207 | −238 | −206 | −225 | −205 | 2.25×10¹⁸ |
| 300 | 10²¹ | +0.034 | −121 | −137 | −102 | −124 | −104 | 6.87×10¹⁸ |
| 600 | 10¹⁷ | −0.492 | −960 | −972 | −946 | −961 | −946 | 5.78×10¹⁴ |
| 600 | 3×10¹⁷ | −0.435 | −865 | −877 | −851 | −867 | −851 | 1.73×10¹⁵ |
| 600 | 10¹⁸ | −0.373 | −761 | −774 | −747 | −763 | −748 | 5.77×10¹⁵ |
| 600 | 3×10¹⁸ | −0.316 | −667 | −679 | −653 | −668 | −653 | 1.73×10¹⁶ |
| 600 | 10¹⁹ | −0.254 | −563 | −575 | −549 | −564 | −549 | 5.77×10¹⁶ |
| 600 | 3×10¹⁹ | −0.197 | −468 | −480 | −454 | −470 | −455 | 1.73×10¹⁷ |
| 600 | 10²⁰ | −0.133 | −365 | −376 | −350 | −366 | −351 | 5.71×10¹⁷ |
| 600 | 3×10²⁰ | −0.073 | −271 | −281 | −255 | −270 | −256 | 1.68×10¹⁸ |
| 600 | 10²¹ | +0.001 | −170 | −175 | −150 | −165 | −152 | 5.16×10¹⁸ |
| 900 | 10¹⁷ | −0.775 | −1031 | −986 | −970 | −978 | −969 | 4.42×10¹⁴ |
| 900 | 3×10¹⁷ | −0.690 | −937 | −891 | −876 | −883 | −875 | 1.33×10¹⁵ |
| 900 | 10¹⁸ | −0.596 | −833 | −787 | −772 | −780 | −771 | 4.42×10¹⁵ |
| 900 | 3×10¹⁸ | −0.511 | −738 | −692 | −677 | −685 | −676 | 1.32×10¹⁶ |
| 900 | 10¹⁹ | −0.417 | −635 | −589 | −573 | −581 | −572 | 4.41×10¹⁶ |
| 900 | 3×10¹⁹ | −0.332 | −540 | −494 | −479 | −486 | −478 | 1.32×10¹⁷ |
| 900 | 10²⁰ | −0.237 | −437 | −390 | −375 | −382 | −374 | 4.37×10¹⁷ |
| 900 | 3×10²⁰ | −0.149 | −345 | −294 | −279 | −286 | −278 | 1.28×10¹⁸ |
| 900 | 10²¹ | −0.044 | −250 | −186 | −173 | −179 | −172 | 3.96×10¹⁸ |

With four different tenths of the k-points left out of the fit, the mean S at 300 K and 10¹⁹ electrons per cm³ is −517.7, −517.8, −517.9 and −517.7.

### Limits

The error bar on a Seebeck coefficient from the bands alone is its largest change when a tenth of the k-points is left out of the fit. That covers the sampling alone, and not the functional or the model. No power factor is given for holes. The holes' conductivity mass is over 3 electron masses, so they would go only about an atomic spacing between collisions, and band transport doesn't describe them. No power factor is given for electrons. The electrons' conductivity mass is over 3 electron masses, so they would go only about an atomic spacing between collisions, and band transport doesn't describe them. The holes are so heavy that they may hop, and the Seebeck coefficient of a band then doesn't apply. The electrons are so heavy that they may hop, and the Seebeck coefficient of a band then doesn't apply. The bands are taken as rigid, and as they are at 0 K. Whether the crystal can be doped so far, or survives these temperatures, isn't decided here.
